# Local structure and the atoms' vibrations: Na15TaVSbO15, polymorph F1

The nominal charges in Na15TaVSbO15 are Na +1, Ta +5, V +5, Sb +5 and O -2.

The phonons here are calculated in the learned interatomic potential that was used for the structure search.

Total scattering and X-ray absorption fine structure see distances between atoms, blurred by vibration. Neighbours tend to move together, so the blur is less than their separate motions would give. For two atoms joined by the unit vector d, the mean square relative displacement is σ² = d·U₁·d + d·U₂·d − 2⟨(d·u₁)(d·u₂)⟩, where U is an atom's own mean square displacement and the last term is summed over all the phonons with their phases.

Polymorph F1's values are those of ordering F1-1 (Cm, 33 atoms) alone. It stands for 100% of the weight at 300 K, which is its own and that of any other orderings that weren't calculated and are assigned to it. It is periodic, so disorder among the sites isn't included.

## Polymorph F1

The phonons are the learned potential's, from a supercell of 396 atoms and a mesh of 10×6×6 wave vectors. Distances are those of its static structure, with no thermal expansion.

### Near contacts

Each row is a set of contacts that symmetry makes equal, in the first shell of its two elements. Two elements are listed if their shortest distance is within 1.25 times the larger of their nearest-neighbour distances. A shell ends at the widest gap in their distances that begins within 1.35 times the shortest. σ² is in Å². The last column is the share of the two atoms' separate motion at 300 K that their moving together removes.

| Pair | Length (Å) | In the primitive cell | σ² at 20 K | σ² at 100 K | σ² at 200 K | σ² at 300 K | σ² at 450 K | σ² at 600 K | Correlation |
| --- | --- | --- | --- | --- | --- | --- | --- | --- | --- |
| Na–O | 2.242 | 2 | 0.0049 | 0.0050 | 0.0060 | 0.0074 | 0.0101 | 0.0129 | 52% |
| Na–O | 2.244 | 2 | 0.0051 | 0.0053 | 0.0063 | 0.0080 | 0.0109 | 0.0140 | 53% |
| Na–O | 2.246 | 2 | 0.0052 | 0.0054 | 0.0065 | 0.0082 | 0.0112 | 0.0143 | 56% |
| Na–O | 2.251 | 2 | 0.0049 | 0.0051 | 0.0061 | 0.0077 | 0.0104 | 0.0134 | 51% |
| Na–O | 2.260 | 2 | 0.0051 | 0.0053 | 0.0065 | 0.0082 | 0.0112 | 0.0143 | 52% |
| Na–O | 2.263 | 2 | 0.0054 | 0.0057 | 0.0071 | 0.0091 | 0.0125 | 0.0161 | 54% |
| Na–O | 2.266 | 2 | 0.0053 | 0.0056 | 0.0069 | 0.0088 | 0.0122 | 0.0157 | 53% |
| Na–O | 2.267 | 2 | 0.0052 | 0.0056 | 0.0072 | 0.0093 | 0.0129 | 0.0167 | 42% |
| Na–O | 2.283 | 2 | 0.0054 | 0.0057 | 0.0071 | 0.0091 | 0.0125 | 0.0161 | 49% |
| Na–O | 2.283 | 2 | 0.0057 | 0.0060 | 0.0076 | 0.0099 | 0.0138 | 0.0178 | 51% |
| Na–O | 2.290 | 2 | 0.0052 | 0.0054 | 0.0066 | 0.0084 | 0.0114 | 0.0147 | 46% |
| Na–O | 2.292 | 1 | 0.0053 | 0.0057 | 0.0075 | 0.0099 | 0.0137 | 0.0178 | 40% |
| Na–O | 2.298 | 2 | 0.0054 | 0.0057 | 0.0070 | 0.0089 | 0.0123 | 0.0158 | 46% |
| Na–O | 2.302 | 2 | 0.0053 | 0.0055 | 0.0068 | 0.0087 | 0.0120 | 0.0154 | 46% |
| Na–O | 2.315 | 1 | 0.0056 | 0.0062 | 0.0084 | 0.0112 | 0.0157 | 0.0204 | 36% |
| Na–O | 2.319 | 2 | 0.0059 | 0.0063 | 0.0081 | 0.0106 | 0.0147 | 0.0191 | 46% |
| Na–O | 2.320 | 2 | 0.0054 | 0.0057 | 0.0071 | 0.0090 | 0.0125 | 0.0161 | 42% |
| Na–O | 2.326 | 2 | 0.0061 | 0.0069 | 0.0095 | 0.0127 | 0.0179 | 0.0233 | 36% |
| Na–O | 2.330 | 2 | 0.0057 | 0.0060 | 0.0076 | 0.0098 | 0.0136 | 0.0176 | 43% |
| Na–O | 2.333 | 1 | 0.0061 | 0.0073 | 0.0107 | 0.0147 | 0.0211 | 0.0276 | 36% |
| Na–O | 2.351 | 2 | 0.0060 | 0.0065 | 0.0085 | 0.0112 | 0.0157 | 0.0204 | 41% |
| Na–O | 2.362 | 2 | 0.0069 | 0.0078 | 0.0109 | 0.0148 | 0.0211 | 0.0276 | 41% |
| Na–O | 2.377 | 2 | 0.0061 | 0.0066 | 0.0086 | 0.0112 | 0.0157 | 0.0204 | 36% |
| Na–O | 2.377 | 2 | 0.0072 | 0.0080 | 0.0110 | 0.0149 | 0.0212 | 0.0277 | 41% |
| Na–O | 2.378 | 2 | 0.0066 | 0.0072 | 0.0096 | 0.0129 | 0.0182 | 0.0237 | 37% |
| Na–O | 2.385 | 2 | 0.0066 | 0.0072 | 0.0098 | 0.0131 | 0.0186 | 0.0242 | 39% |
| Na–O | 2.385 | 2 | 0.0070 | 0.0077 | 0.0106 | 0.0143 | 0.0203 | 0.0265 | 40% |
| Na–O | 2.401 | 2 | 0.0064 | 0.0070 | 0.0094 | 0.0125 | 0.0176 | 0.0230 | 36% |
| Na–O | 2.403 | 2 | 0.0075 | 0.0084 | 0.0118 | 0.0160 | 0.0229 | 0.0300 | 44% |
| Na–O | 2.414 | 2 | 0.0071 | 0.0079 | 0.0109 | 0.0147 | 0.0209 | 0.0273 | 33% |
| Na–O | 2.427 | 2 | 0.0068 | 0.0083 | 0.0122 | 0.0168 | 0.0241 | 0.0316 | 23% |
| Na–O | 2.467 | 1 | 0.0081 | 0.0101 | 0.0154 | 0.0215 | 0.0312 | 0.0410 | 31% |
| Na–O | 2.493 | 2 | 0.0082 | 0.0096 | 0.0141 | 0.0194 | 0.0280 | 0.0368 | 21% |
| Na–O | 2.521 | 2 | 0.0080 | 0.0096 | 0.0141 | 0.0196 | 0.0282 | 0.0371 | 22% |
| Na–O | 2.521 | 2 | 0.0086 | 0.0103 | 0.0153 | 0.0213 | 0.0309 | 0.0406 | 23% |
| Na–O | 2.548 | 2 | 0.0074 | 0.0098 | 0.0154 | 0.0217 | 0.0315 | 0.0415 | 9% |
| Na–O | 2.590 | 2 | 0.0119 | 0.0185 | 0.0319 | 0.0462 | 0.0682 | 0.0904 | −1% |
| Na–O | 2.752 | 2 | 0.0083 | 0.0116 | 0.0186 | 0.0264 | 0.0385 | 0.0508 | −5% |
| Na–O | 2.976 | 1 | 0.0088 | 0.0132 | 0.0222 | 0.0319 | 0.0468 | 0.0618 | −11% |
| V–O | 1.701 | 1 | 0.0017 | 0.0017 | 0.0017 | 0.0018 | 0.0020 | 0.0023 | 90% |
| V–O | 1.727 | 2 | 0.0017 | 0.0018 | 0.0018 | 0.0019 | 0.0021 | 0.0025 | 89% |
| V–O | 1.728 | 1 | 0.0018 | 0.0018 | 0.0018 | 0.0019 | 0.0021 | 0.0025 | 88% |
| Sb–O | 1.995 | 1 | 0.0021 | 0.0022 | 0.0023 | 0.0026 | 0.0032 | 0.0039 | 75% |
| Sb–O | 2.001 | 1 | 0.0022 | 0.0022 | 0.0024 | 0.0027 | 0.0033 | 0.0041 | 75% |
| Sb–O | 2.026 | 2 | 0.0023 | 0.0024 | 0.0025 | 0.0029 | 0.0037 | 0.0046 | 72% |
| Sb–O | 2.054 | 2 | 0.0026 | 0.0026 | 0.0029 | 0.0034 | 0.0043 | 0.0054 | 69% |
| Ta–O | 1.856 | 1 | 0.0016 | 0.0016 | 0.0016 | 0.0017 | 0.0020 | 0.0023 | 85% |
| Ta–O | 1.965 | 2 | 0.0021 | 0.0021 | 0.0023 | 0.0026 | 0.0032 | 0.0040 | 79% |
| Ta–O | 1.985 | 2 | 0.0022 | 0.0022 | 0.0024 | 0.0027 | 0.0034 | 0.0042 | 78% |

Where a shell is narrow, a measurement sees its thermal σ² and the static variance of its lengths added together. By kind, and split at any gap of over 0.2 Å, these are:

| Pair | Contacts in the primitive cell | Mean length (Å) | Static variance (Å²) | Thermal σ² at 20 K (Å²) | At 300 K | Range of lengths (Å) | Range of σ² at 300 K |
| --- | --- | --- | --- | --- | --- | --- | --- |
| Na–O from 2.24 Å | 72 | 2.366 | 0.0125 | 0.0064 | 0.0136 | 2.242 to 2.752 | 0.0074 to 0.0462 |
| Na–O from 2.98 Å | 1 | 2.976 | 0.0000 | 0.0088 | 0.0319 | 2.976 to 2.976 | 0.0319 to 0.0319 |
| V–O | 4 | 1.721 | 0.0001 | 0.0017 | 0.0019 | 1.701 to 1.728 | 0.0018 to 0.0019 |
| Sb–O | 6 | 2.026 | 0.0005 | 0.0024 | 0.0030 | 1.995 to 2.054 | 0.0026 to 0.0034 |
| Ta–O | 5 | 1.951 | 0.0023 | 0.0020 | 0.0024 | 1.856 to 1.985 | 0.0017 to 0.0027 |

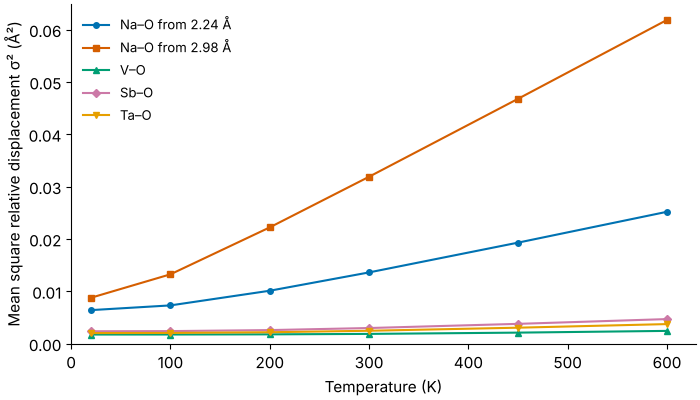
The mean σ² of each kind of near contact in F1. A stiff bond has a small value that rises slowly.

### Pair distribution

Every pair within 13.5 Å adds a Gaussian of variance σ² at its distance. With ρᵢⱼ(r) the pairs of two elements per Å and per atom, each counted from both of its atoms, ρ the atoms per Å³ and w an element's weight, G(r) = Σ wᵢ·wⱼ·ρᵢⱼ(r)/(⟨w⟩²·r) − 4πr·ρ. Here ρ = 1/13.492. For X-rays w is taken as the atomic number, and for neutrons it is the natural element's scattering length in pymatgen's table. That length is negative for V, whose pairs with the other elements give negative peaks. At 300 K, in 1/Å²:

| r (Å) | X-rays | neutrons |
| --- | --- | --- |
| 1.20 | −1.12 | −1.12 |
| 1.30 | −1.21 | −1.21 |
| 1.40 | −1.30 | −1.30 |
| 1.50 | −1.40 | −1.40 |
| 1.60 | −1.45 | −1.49 |
| 1.70 | −0.36 | −1.70 |
| 1.80 | −0.95 | −1.45 |
| 1.90 | 0.30 | −0.62 |
| 2.00 | 3.70 | 1.44 |
| 2.10 | −0.08 | −0.20 |
| 2.20 | −0.15 | 1.48 |
| 2.30 | 0.72 | 3.27 |
| 2.40 | −0.07 | 1.87 |
| 2.50 | −1.19 | −0.16 |
| 2.60 | −1.80 | −1.13 |
| 2.70 | −1.83 | −0.58 |
| 2.80 | −1.47 | 0.76 |
| 2.90 | −0.96 | 0.84 |
| 3.00 | 0.32 | −0.09 |
| 3.10 | 2.74 | −0.15 |
| 3.20 | 4.48 | 0.19 |
| 3.30 | 2.11 | −0.21 |
| 3.40 | −0.15 | −0.09 |
| 3.50 | −0.59 | 0.62 |
| 3.60 | −0.81 | 0.72 |
| 3.70 | −0.96 | 0.24 |
| 3.80 | −1.28 | −0.12 |
| 3.90 | −1.65 | −0.48 |
| 4.00 | −1.53 | −0.78 |
| 4.10 | −1.35 | −1.11 |
| 4.20 | −1.11 | −1.53 |
| 4.30 | −0.43 | −1.40 |
| 4.40 | −0.66 | −1.30 |
| 4.50 | −1.56 | −1.23 |
| 4.60 | −2.05 | −1.01 |
| 4.70 | −1.84 | −0.55 |
| 4.80 | −1.38 | 0.13 |
| 4.90 | −1.37 | 0.20 |
| 5.00 | −0.98 | 0.14 |
| 5.10 | 0.67 | 1.14 |
| 5.20 | 1.51 | 1.92 |
| 5.30 | 0.85 | 1.76 |
| 5.40 | 1.35 | 2.05 |
| 5.50 | 4.32 | 3.09 |
| 5.60 | 7.10 | 3.81 |
| 5.70 | 6.76 | 3.05 |
| 5.80 | 3.73 | 0.66 |
| 5.90 | 0.39 | −1.78 |
| 6.00 | −2.22 | −3.13 |
| 6.10 | −3.64 | −3.53 |
| 6.20 | −3.76 | −3.19 |
| 6.30 | −2.54 | −2.37 |
| 6.40 | −1.58 | −1.74 |
| 6.50 | −1.61 | −1.61 |
| 6.60 | −1.03 | −1.43 |
| 6.70 | 0.02 | −0.73 |
| 6.80 | 1.00 | 0.53 |
| 6.90 | 1.04 | 1.68 |
| 7.00 | 0.67 | 2.28 |
| 7.10 | 0.52 | 2.21 |
| 7.20 | 0.40 | 1.80 |
| 7.30 | 1.23 | 1.56 |
| 7.40 | 2.27 | 1.21 |
| 7.50 | 1.06 | 0.52 |
| 7.60 | −0.26 | 0.12 |
| 7.70 | −0.76 | −0.02 |
| 7.80 | −1.56 | −0.56 |
| 7.90 | −2.56 | −1.44 |
| 8.00 | −3.07 | −1.82 |

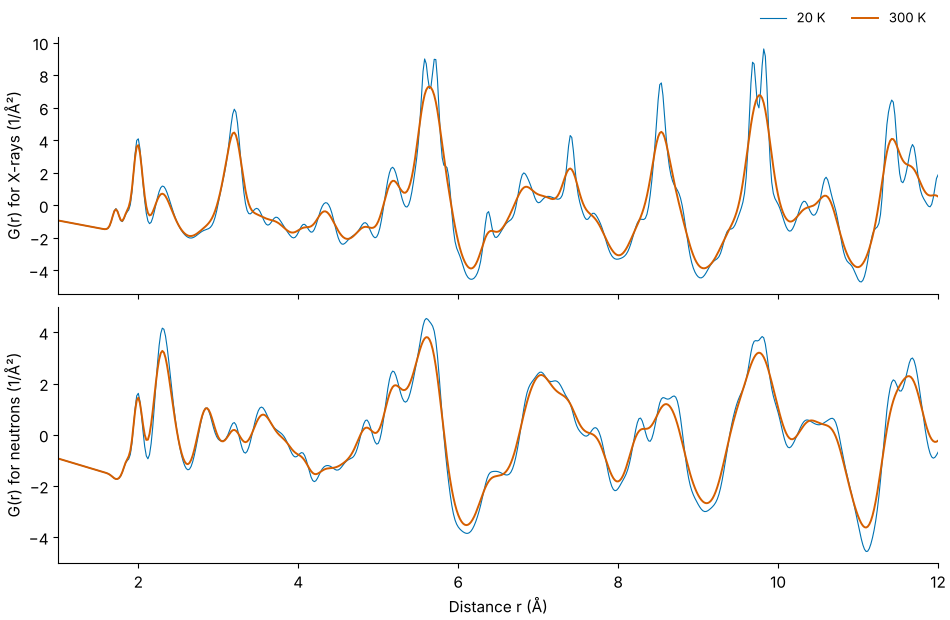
The reduced pair distribution function of F1 at 20 and 300 K, weighted for X-rays and for neutrons. The peaks' widths come from harmonic vibration alone, with no instrument's blur.

### Kinetic energies and isotopes

An atom's kinetic energy K is half of its share of every mode's energy, and its mean force constant is its mass times its mean square angular frequency. K exceeds the classical 3kT/2 by an amount that, when hot, goes as the force constant over the mass, so among one element's sites the stiffest draws the heavy isotopes most. Modes too soft to count elsewhere are given their classical energy here. For a nominal isotope one unit heavier than the element's mean mass m, whether or not it has one, ln β = (K/kT − 3/2)/(m + 1), to first order in the mass. For the first site below at 300 K that is (52.227/25.852 − 1.5)/(16.00 + 1) = 30.60×10⁻³. Between two phases at equilibrium the difference of their 1000 ln β is the vibrational part of the fractionation, per thousand. In the heaviest elements the nucleus's size matters more.

| Element | Atoms | Nearest neighbour (Å) | K at 20 K (meV) | K at 300 K | K at 600 K | Force constant (N/m) | 1000 ln β at 300 K | At 600 K |
| --- | --- | --- | --- | --- | --- | --- | --- | --- |
| O | 1 | 1.995 | 39.085 | 52.227 | 84.748 | 187 | 30.60 | 8.18 |
| O | 2 | 1.727 | 38.799 | 53.767 | 85.937 | 223 | 34.11 | 9.54 |
| O | 1 | 2.001 | 40.435 | 52.825 | 85.055 | 195 | 31.96 | 8.53 |
| O | 1 | 1.728 | 33.135 | 51.678 | 84.828 | 194 | 29.36 | 8.27 |
| O | 1 | 1.856 | 41.474 | 54.763 | 86.416 | 234 | 36.37 | 10.08 |
| O | 2 | 2.054 | 37.179 | 50.709 | 83.861 | 163 | 27.15 | 7.17 |
| O | 2 | 2.026 | 38.251 | 51.537 | 84.341 | 176 | 29.03 | 7.72 |
| O | 1 | 1.701 | 38.633 | 54.140 | 86.243 | 232 | 34.96 | 9.88 |
| O | 2 | 1.965 | 38.347 | 52.076 | 84.703 | 186 | 30.26 | 8.13 |
| O | 2 | 1.985 | 36.421 | 50.920 | 84.055 | 169 | 27.63 | 7.39 |
| Na | 2 | 2.267 | 19.452 | 42.234 | 79.318 | 65 | 5.57 | 1.42 |
| Na | 2 | 2.251 | 21.346 | 42.974 | 79.704 | 79 | 6.77 | 1.73 |
| Na | 2 | 2.246 | 19.188 | 42.305 | 79.359 | 66 | 5.69 | 1.45 |
| Na | 2 | 2.326 | 16.954 | 41.436 | 78.907 | 50 | 4.29 | 1.09 |
| Na | 1 | 2.290 | 23.156 | 43.625 | 80.041 | 91 | 7.82 | 2.00 |
| Na | 2 | 2.242 | 21.675 | 43.114 | 79.777 | 82 | 6.99 | 1.79 |
| Na | 2 | 2.244 | 20.940 | 42.904 | 79.669 | 78 | 6.65 | 1.70 |
| Na | 1 | 2.263 | 18.764 | 42.066 | 79.233 | 62 | 5.30 | 1.35 |
| Na | 1 | 2.260 | 21.951 | 43.214 | 79.830 | 84 | 7.15 | 1.83 |
| V | 1 | 1.701 | 38.516 | 55.423 | 87.071 | 812 | 12.40 | 3.54 |
| Sb | 1 | 1.995 | 21.631 | 44.083 | 80.340 | 547 | 1.67 | 0.44 |
| Ta | 1 | 1.856 | 16.929 | 42.851 | 79.730 | 639 | 0.87 | 0.23 |

## Limits

As a test, six supercells were drawn from the harmonic phonons' own distribution of displacements, with zero-point motion. This is the rms force that the harmonic constants miss in them, as a share of the whole, at the first of 100, 300 and 600 K where it passes 40%. A large share need not shift an element's mean frequency much.

| T (K) | All atoms of F1 | O | Na | V | Sb | Ta |
| --- | --- | --- | --- | --- | --- | --- |
| 600 | 36% | 38% | 43% | 26% | 25% | 23% |

The motion is harmonic, so the peaks are symmetric. These values have no error bar of their own. For Na in F1 43% of the rms force isn't harmonic at 600 K, so that element's motion is rough from there. No separate long-range electric term is added to the phonons, so the splitting of longitudinal from transverse optical modes is missing at Γ and rough near it.
